# Raman spectra of a single crystal: KRbTa3AuO9, polymorph F1

The nominal charges in KRbTa3AuO9 are K +1, Rb +1, Ta +5, Au +1 and O -2.

## Ordering F1-1 (P-1)

It stands for 68% of the polymorph at 300 K. Its modes are its own, so what follows isn't averaged with other orderings.

The modes are from r²SCAN+rVV10, and the response to a field from r²SCAN, in our DFT code.

A single crystal shows a mode's Raman tensor entry by entry. With the laser polarised along i and the analyser along j, a line's area goes as the square of the entry ij, summed over a degenerate mode's partners, times (ν₀ − ν)⁴ (n + 1)/ν, as in a powder. The tensors are those calculated for the Raman spectrum, in the Cartesian axes of the relaxed cell, and are printed in its log.

The largest area is that of the mode at 859 cm⁻¹ (Ag) in the geometry yy, where the squared entry is 39.0114 Å⁴/amu. With that as 100, at 532 nm and 300 K, the areas are:

| cm⁻¹ | Symmetry | xx | yy | zz | yz | xz | xy |
| --- | --- | --- | --- | --- | --- | --- | --- |
| 41.6 | Ag | 3.7 | 1.5 | 1.8 | 0.5 | 11.3 | 2.0 |
| 43.5 | Ag | 1.1 | 1.0 | 16.1 | 4.9 | 11.5 | 6.0 |
| 47.9 | Ag | 2.6 | 0.8 | 0.4 | 1.5 | 7.7 | 12.6 |
| 50.8 | Ag | 10.2 | 14.5 | 16.3 | 0.0 | 17.5 | 2.5 |
| 60.8 | Ag | 1.2 | 1.9 | 2.5 | 0.2 | 1.7 | 9.3 |
| 63.3 | Ag | 0.0 | 6.4 | 1.2 | 0.5 | 8.1 | 4.3 |
| 70.8 | Ag | 0.4 | 1.2 | 0.9 | 1.6 | 1.4 | 2.2 |
| 72.9 | Ag | 0.9 | 1.7 | 0.0 | 2.0 | 0.5 | 0.4 |
| 76.1 | Ag | 3.0 | 5.1 | 8.5 | 0.3 | 4.1 | 0.2 |
| 81.3 | Ag | 0.0 | 0.0 | 1.1 | 1.4 | 6.8 | 0.1 |
| 84.0 | Ag | 1.5 | 0.0 | 6.9 | 2.0 | 1.6 | 7.2 |
| 84.9 | Ag | 2.5 | 4.9 | 1.6 | 0.4 | 0.1 | 0.0 |
| 92.1 | Ag | 0.1 | 0.2 | 0.1 | 0.9 | 6.3 | 0.7 |
| 96.0 | Ag | 4.2 | 0.0 | 3.4 | 0.0 | 2.6 | 0.4 |
| 98.3 | Ag | 0.0 | 1.9 | 2.4 | 4.7 | 0.0 | 0.8 |
| 100.6 | Ag | 0.3 | 2.2 | 0.1 | 1.1 | 2.2 | 0.1 |
| 104.3 | Ag | 1.6 | 1.0 | 5.6 | 1.7 | 0.0 | 0.3 |
| 107.4 | Ag | 2.6 | 0.8 | 0.1 | 0.0 | 0.1 | 0.0 |
| 110.7 | Ag | 0.0 | 0.7 | 7.7 | 1.3 | 4.0 | 0.6 |
| 114.1 | Ag | 0.5 | 0.0 | 4.2 | 0.5 | 0.4 | 0.0 |
| 118.8 | Ag | 8.6 | 25.0 | 2.9 | 4.3 | 0.3 | 0.6 |
| 123.8 | Ag | 4.5 | 13.7 | 4.8 | 0.3 | 0.0 | 0.0 |
| 125.3 | Ag | 0.2 | 0.1 | 10.9 | 0.1 | 0.0 | 0.7 |
| 132.1 | Ag | 0.6 | 0.5 | 0.1 | 0.1 | 1.2 | 2.2 |
| 139.7 | Ag | 0.6 | 16.4 | 3.6 | 1.5 | 0.0 | 5.0 |
| 142.0 | Ag | 0.1 | 5.7 | 2.7 | 0.5 | 3.3 | 0.0 |
| 148.0 | Ag | 0.3 | 6.9 | 3.2 | 1.2 | 1.4 | 0.2 |
| 154.1 | Ag | 0.6 | 5.8 | 0.0 | 0.0 | 0.1 | 5.4 |
| 159.4 | Ag | 0.0 | 3.5 | 6.2 | 0.4 | 0.7 | 3.3 |
| 164.4 | Ag | 4.0 | 0.2 | 8.8 | 0.8 | 2.4 | 5.3 |
| 169.7 | Ag | 8.5 | 7.6 | 5.2 | 0.9 | 10.2 | 0.0 |
| 174.1 | Ag | 3.0 | 0.1 | 3.3 | 0.9 | 1.3 | 1.0 |
| 178.7 | Ag | 7.6 | 2.7 | 0.5 | 5.8 | 6.9 | 3.7 |
| 188.4 | Ag | 24.5 | 6.9 | 2.5 | 1.0 | 1.3 | 1.6 |
| 194.9 | Ag | 1.5 | 12.1 | 2.8 | 0.4 | 0.0 | 3.7 |
| 201.2 | Ag | 20.3 | 6.6 | 0.5 | 1.3 | 3.3 | 4.5 |
| 202.5 | Ag | 1.1 | 0.8 | 19.5 | 16.8 | 0.0 | 0.6 |
| 211.2 | Ag | 5.8 | 0.7 | 0.0 | 0.1 | 0.2 | 0.1 |
| 219.3 | Ag | 2.1 | 8.1 | 1.5 | 2.0 | 5.0 | 2.8 |
| 224.8 | Ag | 2.2 | 4.0 | 1.4 | 0.0 | 4.0 | 0.3 |
| 229.0 | Ag | 2.1 | 0.2 | 7.6 | 0.7 | 1.2 | 1.1 |
| 231.3 | Ag | 0.0 | 1.2 | 0.0 | 4.1 | 0.2 | 2.9 |
| 237.3 | Ag | 1.7 | 0.9 | 0.2 | 0.1 | 0.3 | 0.3 |
| 246.7 | Ag | 5.8 | 1.1 | 0.1 | 0.4 | 0.1 | 0.8 |
| 252.2 | Ag | 3.1 | 0.3 | 0.3 | 6.2 | 1.1 | 0.1 |
| 265.7 | Ag | 3.9 | 0.0 | 1.1 | 1.1 | 1.4 | 0.0 |
| 267.9 | Ag | 0.2 | 0.1 | 0.8 | 1.1 | 19.2 | 8.6 |
| 270.8 | Ag | 4.1 | 0.7 | 0.5 | 0.4 | 11.6 | 0.9 |
| 288.2 | Ag | 1.5 | 2.4 | 0.1 | 0.4 | 0.0 | 0.4 |
| 293.2 | Ag | 0.0 | 1.2 | 0.8 | 0.0 | 0.9 | 1.6 |
| 299.9 | Ag | 0.9 | 1.1 | 0.6 | 1.5 | 4.5 | 0.1 |
| 304.3 | Ag | 0.3 | 0.0 | 0.9 | 0.6 | 1.1 | 2.3 |
| 313.0 | Ag | 2.8 | 6.2 | 3.1 | 11.6 | 0.2 | 5.1 |
| 323.8 | Ag | 0.0 | 6.4 | 2.1 | 0.1 | 2.9 | 1.9 |
| 326.1 | Ag | 0.5 | 0.7 | 3.1 | 1.7 | 0.1 | 1.5 |
| 346.0 | Ag | 0.0 | 0.0 | 0.5 | 0.5 | 12.8 | 1.8 |
| 353.3 | Ag | 1.1 | 0.0 | 0.1 | 0.0 | 0.8 | 2.6 |
| 362.2 | Ag | 8.5 | 1.6 | 0.7 | 1.2 | 0.0 | 0.0 |
| 371.8 | Ag | 0.6 | 0.0 | 8.2 | 3.4 | 0.5 | 0.0 |
| 380.1 | Ag | 1.0 | 2.5 | 1.0 | 0.4 | 0.1 | 1.2 |
| 402.1 | Ag | 1.8 | 0.1 | 0.0 | 0.1 | 0.5 | 2.5 |
| 418.1 | Ag | 14.6 | 0.6 | 0.2 | 0.1 | 3.8 | 0.2 |
| 418.5 | Ag | 1.8 | 3.3 | 0.6 | 0.2 | 0.8 | 1.7 |
| 442.3 | Ag | 0.8 | 7.3 | 0.5 | 3.0 | 0.0 | 0.0 |
| 453.1 | Ag | 0.9 | 3.3 | 0.3 | 0.8 | 0.6 | 2.2 |
| 461.2 | Ag | 0.3 | 2.4 | 0.1 | 0.7 | 0.0 | 1.1 |
| 479.4 | Ag | 15.8 | 14.2 | 0.0 | 7.2 | 3.3 | 4.2 |
| 480.0 | Ag | 3.5 | 10.5 | 10.1 | 0.4 | 1.5 | 1.0 |
| 489.7 | Ag | 3.0 | 4.4 | 5.2 | 1.3 | 0.2 | 0.1 |
| 496.5 | Ag | 0.4 | 11.1 | 3.8 | 0.6 | 1.7 | 0.1 |
| 527.9 | Ag | 1.3 | 32.4 | 25.7 | 0.4 | 1.6 | 3.2 |
| 537.6 | Ag | 0.7 | 6.3 | 13.6 | 3.0 | 0.7 | 0.3 |
| 551.5 | Ag | 4.4 | 0.5 | 0.8 | 0.2 | 0.8 | 0.4 |
| 581.6 | Ag | 0.3 | 12.7 | 6.0 | 3.7 | 0.8 | 0.2 |
| 586.4 | Ag | 0.1 | 0.2 | 0.1 | 2.9 | 0.0 | 0.4 |
| 598.8 | Ag | 20.6 | 15.1 | 28.1 | 0.0 | 1.4 | 4.5 |
| 602.1 | Ag | 0.4 | 0.8 | 0.9 | 3.3 | 0.5 | 0.8 |
| 611.0 | Ag | 1.5 | 0.1 | 2.4 | 0.1 | 1.2 | 0.2 |
| 620.7 | Ag | 0.5 | 0.4 | 0.3 | 0.0 | 0.3 | 0.4 |
| 644.3 | Ag | 0.2 | 4.5 | 1.0 | 0.5 | 7.3 | 3.1 |
| 663.7 | Ag | 1.5 | 8.8 | 0.0 | 0.2 | 0.9 | 6.9 |
| 698.9 | Ag | 0.6 | 0.6 | 1.6 | 7.4 | 31.2 | 0.5 |
| 714.4 | Ag | 0.4 | 0.3 | 2.6 | 1.0 | 0.6 | 0.2 |
| 755.9 | Ag | 4.7 | 23.6 | 0.5 | 0.4 | 0.5 | 3.9 |
| 821.5 | Ag | 35.9 | 69.0 | 21.2 | 0.7 | 0.6 | 0.1 |
| 855.8 | Ag | 59.0 | 34.5 | 62.8 | 8.2 | 0.0 | 0.2 |
| 859.4 | Ag | 31.3 | 100.0 | 49.2 | 0.8 | 0.0 | 6.3 |
| 872.2 | Ag | 10.8 | 3.7 | 0.5 | 1.0 | 8.0 | 6.0 |
| 927.1 | Ag | 0.6 | 4.0 | 12.5 | 1.6 | 0.8 | 1.0 |
| 951.4 | Ag | 1.5 | 0.1 | 15.2 | 0.0 | 1.1 | 0.5 |

The Raman tensors are static ones, which hold for a laser well below the crystal's electronic transitions. On its k-mesh, r²SCAN+rVV10 gives a gap of 2.42 eV and a smallest direct gap of 2.46 eV. The r²SCAN run for the field gives a gap of 2.43 eV on its own mesh. HSE06 gives 3.20 eV, on the mesh of its run in a field. The laser's 2.33 eV is 0.09 eV below the smallest calculated gap, where the approach to resonance can already strengthen some lines more than others.

These gaps are only a guide to where absorption starts, since semilocal functionals tend to make gaps too small, a k-mesh can miss the band edges, and excitons are left out. The modes' frequencies and symmetries don't depend on the laser, but the strengths are those of scattering far from resonance, and a spectrum measured with this laser may have different ones.

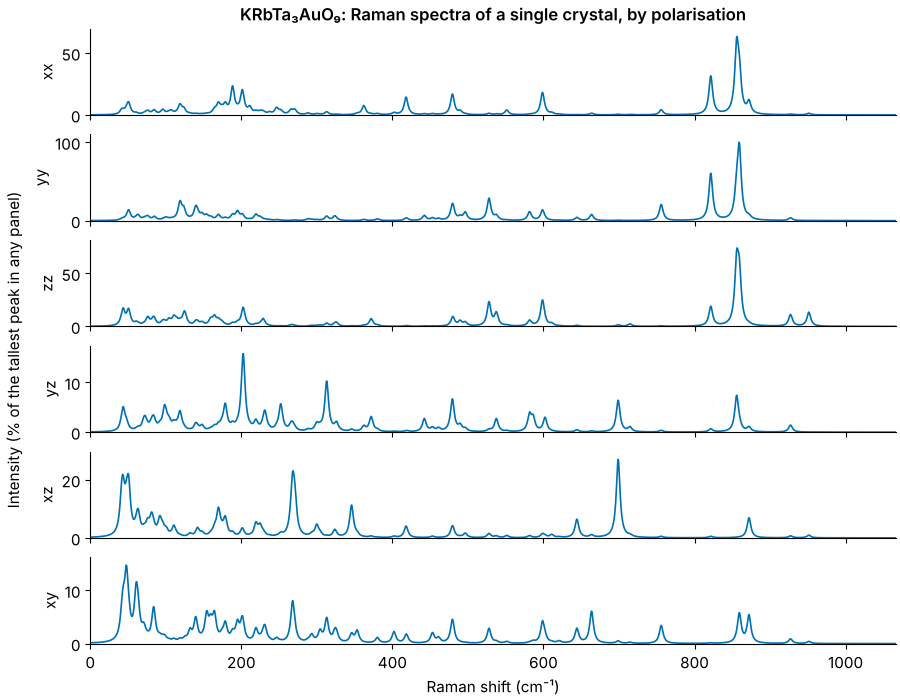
The Raman spectra of a single crystal of ordering F1-1 (P-1) at 532 nm and 300 K, with resonance left out. Each panel's two letters are the Cartesian axes along which the incoming and the scattered light are polarised, and each has its own scale. Lines are drawn 6 cm⁻¹ wide.

## Ordering F1-8 (P1)

It stands for 28% of the polymorph at 300 K. Its modes are its own, so what follows isn't averaged with other orderings.

The modes are from r²SCAN+rVV10, and the response to a field from r²SCAN, in our DFT code.

A single crystal shows a mode's Raman tensor entry by entry. With the laser polarised along i and the analyser along j, a line's area goes as the square of the entry ij, summed over a degenerate mode's partners, times (ν₀ − ν)⁴ (n + 1)/ν, as in a powder. The tensors are those calculated for the Raman spectrum, in the Cartesian axes of the relaxed cell, and are printed in its log.

The largest area is that of the mode at 854 cm⁻¹ (A) in the geometry zz, where the squared entry is 29.1632 Å⁴/amu. With that as 100, at 532 nm and 300 K, the areas are:

| cm⁻¹ | Symmetry | xx | yy | zz | yz | xz | xy |
| --- | --- | --- | --- | --- | --- | --- | --- |
| 34.1 | A | 1.4 | 0.1 | 0.3 | 0.0 | 1.5 | 0.0 |
| 38.5 | A | 1.4 | 0.4 | 0.4 | 0.0 | 1.2 | 0.0 |
| 42.6 | A | 0.2 | 0.4 | 2.4 | 0.4 | 2.1 | 0.9 |
| 44.2 | A | 0.3 | 2.1 | 23.4 | 7.0 | 29.2 | 16.3 |
| 48.1 | A | 15.3 | 12.1 | 9.2 | 0.5 | 0.3 | 5.7 |
| 50.8 | A | 0.8 | 4.8 | 4.9 | 0.1 | 14.7 | 7.5 |
| 52.7 | A | 1.9 | 6.6 | 2.5 | 0.2 | 11.6 | 6.7 |
| 59.7 | A | 1.2 | 3.5 | 1.0 | 0.2 | 0.9 | 3.5 |
| 62.5 | A | 0.0 | 7.8 | 3.4 | 0.2 | 7.0 | 9.2 |
| 64.3 | A | 0.9 | 0.4 | 0.3 | 0.0 | 0.0 | 2.4 |
| 68.3 | A | 0.1 | 0.1 | 0.0 | 0.2 | 2.7 | 0.5 |
| 68.4 | A | 0.3 | 0.4 | 0.3 | 0.3 | 3.6 | 0.0 |
| 70.6 | A | 0.1 | 0.9 | 0.4 | 2.5 | 0.7 | 0.4 |
| 72.6 | A | 2.8 | 0.9 | 3.2 | 1.6 | 1.9 | 0.1 |
| 74.6 | A | 0.0 | 0.2 | 0.1 | 0.0 | 0.1 | 0.1 |
| 75.0 | A | 2.0 | 2.4 | 10.6 | 0.1 | 2.7 | 0.6 |
| 77.1 | A | 0.0 | 4.0 | 5.1 | 0.2 | 0.4 | 3.5 |
| 80.5 | A | 0.4 | 1.7 | 0.0 | 0.3 | 0.6 | 0.0 |
| 81.4 | A | 0.0 | 0.8 | 0.5 | 0.7 | 6.2 | 0.4 |
| 83.4 | A | 0.5 | 0.0 | 0.9 | 0.0 | 0.4 | 0.1 |
| 83.7 | A | 0.0 | 2.8 | 2.0 | 0.1 | 0.2 | 0.1 |
| 85.3 | A | 0.7 | 0.8 | 3.1 | 4.4 | 3.4 | 10.2 |
| 87.3 | A | 3.1 | 1.5 | 1.6 | 0.8 | 0.0 | 0.0 |
| 90.4 | A | 0.0 | 1.4 | 1.9 | 0.8 | 4.4 | 1.6 |
| 95.0 | A | 1.3 | 0.5 | 6.1 | 0.2 | 1.4 | 0.1 |
| 96.4 | A | 0.7 | 0.9 | 0.8 | 4.2 | 0.0 | 2.5 |
| 98.6 | A | 3.2 | 0.3 | 7.0 | 0.4 | 0.8 | 0.1 |
| 99.0 | A | 0.4 | 1.6 | 0.4 | 0.0 | 5.6 | 0.0 |
| 99.8 | A | 3.4 | 0.1 | 2.1 | 0.4 | 0.7 | 0.6 |
| 102.6 | A | 0.2 | 0.1 | 0.0 | 0.6 | 1.3 | 0.0 |
| 103.0 | A | 0.6 | 0.1 | 3.3 | 4.1 | 0.3 | 0.5 |
| 106.0 | A | 2.3 | 1.6 | 0.1 | 0.1 | 1.0 | 0.2 |
| 106.8 | A | 0.7 | 1.2 | 1.7 | 0.4 | 0.2 | 0.0 |
| 109.2 | A | 0.2 | 0.0 | 5.2 | 2.0 | 2.3 | 0.4 |
| 112.1 | A | 0.2 | 0.3 | 0.5 | 0.0 | 1.1 | 0.3 |
| 114.1 | A | 0.5 | 0.1 | 1.4 | 0.4 | 0.1 | 0.0 |
| 115.8 | A | 1.5 | 4.4 | 13.8 | 1.1 | 0.0 | 0.6 |
| 120.1 | A | 0.1 | 0.9 | 0.9 | 0.8 | 0.2 | 0.0 |
| 120.4 | A | 9.0 | 24.1 | 0.0 | 3.8 | 0.3 | 0.3 |
| 121.8 | A | 5.8 | 9.1 | 0.6 | 0.3 | 0.0 | 0.0 |
| 125.5 | A | 0.1 | 0.1 | 0.0 | 0.0 | 0.1 | 0.0 |
| 127.6 | A | 0.1 | 0.2 | 3.0 | 0.1 | 0.0 | 0.4 |
| 128.3 | A | 0.3 | 1.7 | 4.5 | 0.1 | 0.9 | 2.1 |
| 130.5 | A | 1.6 | 7.0 | 0.0 | 0.2 | 0.4 | 3.7 |
| 133.9 | A | 0.2 | 0.1 | 3.9 | 0.0 | 0.0 | 1.7 |
| 137.9 | A | 0.2 | 0.6 | 2.8 | 0.1 | 0.1 | 0.7 |
| 140.6 | A | 0.0 | 10.2 | 2.1 | 0.9 | 2.6 | 0.1 |
| 142.3 | A | 0.7 | 13.8 | 2.7 | 1.3 | 0.2 | 2.2 |
| 145.7 | A | 0.1 | 14.2 | 2.2 | 1.1 | 0.7 | 0.6 |
| 146.5 | A | 0.2 | 2.8 | 2.7 | 0.2 | 0.1 | 0.5 |
| 149.0 | A | 0.0 | 3.0 | 0.5 | 0.0 | 0.8 | 0.7 |
| 152.2 | A | 0.3 | 1.9 | 4.8 | 0.1 | 3.0 | 1.5 |
| 156.7 | A | 0.0 | 12.3 | 5.7 | 0.3 | 0.3 | 7.3 |
| 160.0 | A | 1.1 | 0.8 | 0.2 | 0.1 | 0.3 | 0.1 |
| 162.1 | A | 0.5 | 0.0 | 0.3 | 0.0 | 0.0 | 0.0 |
| 164.7 | A | 0.3 | 2.3 | 1.1 | 0.5 | 7.6 | 6.7 |
| 166.0 | A | 8.1 | 0.7 | 12.8 | 1.2 | 0.7 | 2.5 |
| 168.8 | A | 4.4 | 4.0 | 6.1 | 0.4 | 5.6 | 0.0 |
| 170.3 | A | 0.0 | 0.6 | 0.1 | 0.0 | 2.1 | 0.1 |
| 171.2 | A | 0.3 | 0.0 | 0.7 | 0.2 | 0.0 | 0.4 |
| 173.5 | A | 2.6 | 0.1 | 3.3 | 1.1 | 1.0 | 0.5 |
| 175.9 | A | 0.5 | 0.1 | 0.8 | 0.4 | 1.5 | 0.3 |
| 179.3 | A | 24.7 | 5.8 | 0.2 | 8.6 | 6.8 | 2.2 |
| 182.5 | A | 3.8 | 0.6 | 1.1 | 0.1 | 0.0 | 0.0 |
| 185.1 | A | 0.0 | 4.9 | 0.1 | 0.5 | 0.0 | 0.0 |
| 186.4 | A | 6.1 | 9.8 | 0.0 | 1.6 | 2.4 | 4.6 |
| 189.9 | A | 19.4 | 2.7 | 0.0 | 3.3 | 2.8 | 2.7 |
| 197.0 | A | 4.9 | 1.8 | 0.0 | 0.5 | 1.3 | 2.9 |
| 199.9 | A | 15.9 | 6.0 | 0.3 | 2.3 | 3.0 | 4.2 |
| 200.9 | A | 0.7 | 1.5 | 7.5 | 4.9 | 0.1 | 0.0 |
| 201.2 | A | 2.2 | 4.6 | 28.2 | 11.0 | 0.2 | 1.7 |
| 209.7 | A | 4.8 | 1.4 | 0.5 | 0.0 | 0.1 | 0.1 |
| 214.3 | A | 0.4 | 0.0 | 0.0 | 0.1 | 0.2 | 0.0 |
| 217.9 | A | 3.3 | 12.0 | 1.5 | 2.4 | 7.6 | 1.7 |
| 220.1 | A | 0.0 | 0.8 | 0.7 | 0.4 | 0.4 | 1.0 |
| 223.1 | A | 0.1 | 0.0 | 0.4 | 0.1 | 0.1 | 0.5 |
| 224.1 | A | 1.0 | 1.3 | 2.8 | 0.3 | 2.5 | 0.1 |
| 226.0 | A | 0.6 | 0.3 | 0.1 | 0.0 | 0.4 | 0.1 |
| 228.4 | A | 1.9 | 0.1 | 11.1 | 0.5 | 1.3 | 1.2 |
| 230.8 | A | 0.0 | 1.2 | 1.0 | 3.2 | 0.1 | 3.8 |
| 233.0 | A | 0.0 | 0.0 | 0.0 | 0.5 | 0.0 | 1.1 |
| 235.2 | A | 0.2 | 0.2 | 0.1 | 0.1 | 0.0 | 0.0 |
| 236.4 | A | 0.4 | 2.7 | 0.0 | 0.8 | 0.7 | 0.0 |
| 244.9 | A | 0.1 | 0.4 | 0.1 | 0.2 | 0.0 | 0.1 |
| 245.9 | A | 7.9 | 0.7 | 0.2 | 0.5 | 0.7 | 0.3 |
| 250.3 | A | 1.0 | 1.1 | 0.6 | 7.5 | 1.7 | 0.4 |
| 252.1 | A | 0.3 | 0.1 | 0.0 | 1.1 | 0.1 | 0.0 |
| 254.6 | A | 0.2 | 0.0 | 0.2 | 0.0 | 0.0 | 0.0 |
| 260.4 | A | 1.5 | 0.0 | 0.2 | 0.2 | 0.0 | 0.0 |
| 265.1 | A | 0.5 | 0.7 | 0.0 | 1.2 | 0.2 | 0.9 |
| 266.3 | A | 3.1 | 0.3 | 0.6 | 0.5 | 1.6 | 0.0 |
| 268.1 | A | 3.5 | 0.1 | 3.3 | 0.0 | 9.3 | 2.3 |
| 268.9 | A | 3.5 | 0.0 | 0.1 | 0.1 | 33.9 | 7.4 |
| 274.6 | A | 0.9 | 0.0 | 0.0 | 0.4 | 0.2 | 0.2 |
| 281.6 | A | 0.1 | 0.3 | 0.1 | 0.0 | 0.0 | 0.1 |
| 286.8 | A | 0.1 | 0.4 | 0.0 | 0.0 | 0.2 | 0.0 |
| 287.0 | A | 1.2 | 1.3 | 0.1 | 0.4 | 0.1 | 0.4 |
| 293.0 | A | 0.0 | 2.2 | 0.8 | 0.0 | 0.9 | 1.7 |
| 297.8 | A | 0.0 | 0.7 | 0.9 | 0.7 | 1.9 | 0.9 |
| 298.6 | A | 0.6 | 0.4 | 0.6 | 0.9 | 2.9 | 0.0 |
| 301.3 | A | 1.4 | 0.0 | 0.4 | 0.5 | 0.1 | 0.9 |
| 306.5 | A | 0.3 | 0.1 | 0.3 | 0.4 | 0.7 | 0.7 |
| 311.3 | A | 3.1 | 7.7 | 3.6 | 12.3 | 0.0 | 6.6 |
| 315.8 | A | 0.9 | 0.7 | 1.6 | 2.3 | 0.0 | 1.3 |
| 322.4 | A | 0.6 | 1.0 | 0.0 | 1.2 | 0.4 | 3.5 |
| 323.0 | A | 0.0 | 7.1 | 2.4 | 0.6 | 2.0 | 0.8 |
| 325.5 | A | 0.3 | 1.4 | 3.0 | 2.0 | 0.1 | 0.7 |
| 341.1 | A | 0.0 | 0.1 | 0.0 | 0.1 | 0.0 | 0.0 |
| 344.8 | A | 0.0 | 0.2 | 0.5 | 0.4 | 14.6 | 3.8 |
| 350.6 | A | 0.0 | 0.1 | 0.0 | 0.0 | 1.6 | 0.0 |
| 352.0 | A | 0.9 | 0.1 | 0.1 | 0.0 | 1.4 | 2.7 |
| 355.2 | A | 0.1 | 0.0 | 0.2 | 0.0 | 0.1 | 0.5 |
| 362.0 | A | 12.1 | 2.6 | 1.7 | 3.4 | 0.1 | 0.2 |
| 367.3 | A | 0.1 | 0.1 | 8.6 | 3.5 | 0.1 | 0.1 |
| 371.1 | A | 0.4 | 0.0 | 0.0 | 0.0 | 0.0 | 0.1 |
| 379.5 | A | 1.2 | 3.2 | 1.8 | 0.5 | 0.1 | 2.0 |
| 387.0 | A | 0.2 | 0.0 | 0.0 | 0.0 | 0.0 | 0.0 |
| 396.6 | A | 0.5 | 0.1 | 0.0 | 0.0 | 0.0 | 0.0 |
| 400.2 | A | 3.7 | 0.1 | 0.4 | 0.2 | 0.4 | 2.6 |
| 405.2 | A | 0.3 | 0.1 | 0.0 | 0.0 | 0.0 | 0.2 |
| 417.7 | A | 17.5 | 0.6 | 0.1 | 0.2 | 5.0 | 0.3 |
| 419.4 | A | 1.5 | 4.3 | 0.5 | 0.1 | 0.9 | 2.4 |
| 429.8 | A | 0.0 | 0.1 | 0.2 | 0.1 | 0.0 | 0.0 |
| 434.3 | A | 0.0 | 0.1 | 0.0 | 0.0 | 0.1 | 0.0 |
| 440.0 | A | 0.3 | 0.8 | 0.0 | 0.8 | 0.0 | 0.0 |
| 441.8 | A | 1.1 | 6.4 | 1.2 | 3.3 | 0.1 | 0.0 |
| 452.0 | A | 1.1 | 4.9 | 0.2 | 0.3 | 0.7 | 2.2 |
| 457.9 | A | 0.0 | 0.5 | 0.0 | 0.1 | 0.0 | 0.3 |
| 460.3 | A | 0.1 | 4.7 | 0.0 | 0.8 | 0.0 | 2.2 |
| 465.6 | A | 0.0 | 0.0 | 0.0 | 0.3 | 0.0 | 0.0 |
| 476.0 | A | 8.8 | 3.6 | 0.1 | 1.9 | 1.0 | 1.7 |
| 477.3 | A | 10.4 | 17.2 | 0.5 | 6.9 | 1.6 | 2.8 |
| 481.8 | A | 4.8 | 9.5 | 14.5 | 0.2 | 2.0 | 1.9 |
| 485.9 | A | 1.6 | 0.1 | 0.1 | 0.5 | 0.5 | 0.9 |
| 490.2 | A | 3.1 | 9.5 | 3.2 | 0.9 | 0.0 | 0.0 |
| 493.8 | A | 0.7 | 4.7 | 5.2 | 1.1 | 1.4 | 0.0 |
| 496.0 | A | 0.5 | 8.5 | 3.6 | 0.2 | 2.0 | 0.3 |
| 527.6 | A | 1.1 | 48.3 | 19.8 | 1.4 | 2.9 | 3.1 |
| 530.5 | A | 0.1 | 1.6 | 1.0 | 0.0 | 0.0 | 0.2 |
| 535.8 | A | 0.1 | 1.7 | 1.0 | 0.0 | 0.1 | 0.2 |
| 539.6 | A | 1.4 | 2.1 | 27.3 | 2.9 | 0.5 | 1.0 |
| 548.3 | A | 0.0 | 0.1 | 0.4 | 0.0 | 0.0 | 0.0 |
| 555.9 | A | 4.1 | 1.2 | 4.2 | 0.3 | 1.6 | 0.8 |
| 569.9 | A | 0.1 | 0.1 | 0.0 | 0.1 | 0.0 | 0.0 |
| 579.5 | A | 0.1 | 17.2 | 9.0 | 4.3 | 0.8 | 0.2 |
| 580.3 | A | 0.0 | 0.1 | 0.0 | 0.1 | 0.0 | 0.0 |
| 583.5 | A | 0.5 | 0.4 | 0.2 | 3.0 | 0.0 | 1.2 |
| 586.8 | A | 0.0 | 0.0 | 0.0 | 0.1 | 0.0 | 0.0 |
| 594.5 | A | 0.0 | 0.1 | 0.0 | 0.3 | 0.1 | 0.0 |
| 599.0 | A | 0.1 | 0.1 | 0.2 | 0.1 | 0.1 | 0.1 |
| 602.1 | A | 0.9 | 1.5 | 1.4 | 3.8 | 1.4 | 1.1 |
| 603.9 | A | 28.4 | 15.0 | 30.3 | 0.3 | 1.8 | 5.1 |
| 612.1 | A | 2.8 | 0.1 | 3.9 | 0.0 | 1.3 | 0.0 |
| 620.5 | A | 0.9 | 0.2 | 1.0 | 0.1 | 0.5 | 0.9 |
| 632.7 | A | 0.0 | 0.0 | 0.0 | 0.0 | 0.0 | 0.0 |
| 641.9 | A | 0.1 | 1.8 | 0.6 | 0.1 | 2.6 | 1.4 |
| 647.5 | A | 0.1 | 3.9 | 1.0 | 0.6 | 5.3 | 2.5 |
| 660.6 | A | 0.1 | 0.3 | 0.1 | 0.0 | 0.0 | 0.1 |
| 665.8 | A | 1.9 | 12.4 | 0.0 | 0.2 | 1.7 | 9.6 |
| 682.4 | A | 0.0 | 0.0 | 0.1 | 0.1 | 0.3 | 0.0 |
| 693.2 | A | 1.6 | 0.6 | 4.9 | 8.8 | 41.2 | 0.6 |
| 715.8 | A | 0.2 | 0.3 | 2.1 | 1.3 | 1.2 | 0.3 |
| 758.3 | A | 7.7 | 33.2 | 1.1 | 0.5 | 0.5 | 5.4 |
| 767.2 | A | 0.8 | 1.7 | 0.4 | 0.0 | 0.0 | 0.0 |
| 799.6 | A | 0.1 | 0.0 | 0.2 | 0.0 | 0.1 | 0.0 |
| 813.1 | A | 11.6 | 25.2 | 7.5 | 0.1 | 0.1 | 0.0 |
| 828.6 | A | 23.3 | 44.3 | 10.7 | 1.0 | 0.7 | 0.3 |
| 851.7 | A | 25.4 | 19.4 | 33.0 | 2.3 | 0.0 | 0.1 |
| 853.9 | A | 90.1 | 99.3 | 100.0 | 5.1 | 0.0 | 0.3 |
| 859.6 | A | 2.9 | 0.0 | 1.3 | 2.3 | 0.1 | 0.8 |
| 862.3 | A | 13.3 | 79.9 | 21.0 | 2.8 | 0.0 | 6.5 |
| 873.0 | A | 11.1 | 1.8 | 1.6 | 1.4 | 9.6 | 7.9 |
| 885.2 | A | 0.5 | 1.8 | 0.8 | 0.0 | 0.0 | 0.0 |
| 907.5 | A | 0.1 | 0.2 | 0.6 | 0.0 | 0.0 | 0.0 |
| 929.0 | A | 0.9 | 4.6 | 18.0 | 2.0 | 1.4 | 1.4 |
| 944.1 | A | 0.9 | 0.1 | 9.0 | 0.1 | 1.0 | 0.5 |
| 951.6 | A | 1.6 | 0.0 | 9.4 | 0.1 | 0.7 | 0.0 |

The polar modes' values are for transverse waves, and a geometry that makes a longitudinal or an oblique wave would shift them.

The Raman tensors are static ones, which hold for a laser well below the crystal's electronic transitions. On its k-mesh, r²SCAN+rVV10 gives a gap of 2.43 eV and a smallest direct gap of 2.46 eV. The r²SCAN run for the field gives a gap of 2.43 eV on its own mesh. HSE06 gives 3.21 eV, on the mesh of its run in a field. The laser's 2.33 eV is 0.10 eV below the smallest calculated gap, where the approach to resonance can already strengthen some lines more than others.

These gaps are only a guide to where absorption starts, since semilocal functionals tend to make gaps too small, a k-mesh can miss the band edges, and excitons are left out. The modes' frequencies and symmetries don't depend on the laser, but the strengths are those of scattering far from resonance, and a spectrum measured with this laser may have different ones.

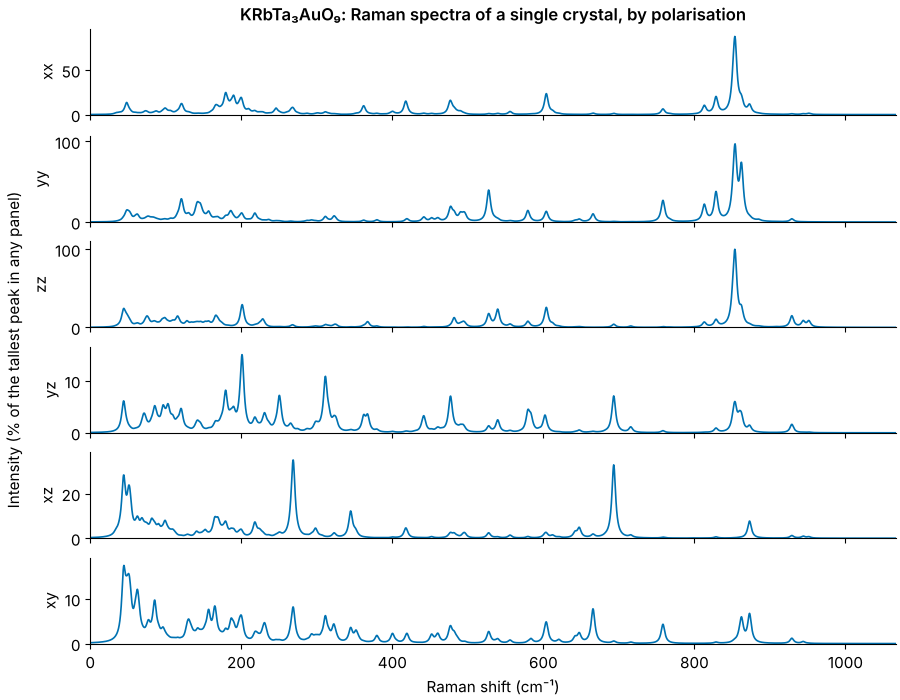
The Raman spectra of a single crystal of ordering F1-8 (P1) at 532 nm and 300 K, with resonance left out. Each panel's two letters are the Cartesian axes along which the incoming and the scattered light are polarised, and each has its own scale. Lines are drawn 6 cm⁻¹ wide.
